# Inelastic neutron scattering: BaCaPb4Br2O5, polymorph F3

The nominal charges in BaCaPb4Br2O5 are Ba +2, Ca +2, Pb +2, Br -1 and O -2.

The phonons here are calculated in the learned interatomic potential that was used for the structure search.

A neutron that creates a phonon loses that phonon's energy, so the scattering at each momentum transfer Q maps the spectrum. For one mode of angular frequency ω and eigenvector e, the strength is |Σ b·exp(−Q·U·Q/2)·(Q·e)/√m|²·(n + 1)·ħ/(2ω). Σ runs over the primitive cell's N atoms, b is the natural element's coherent scattering length in pymatgen's table, U the atom's mean square displacement, m its mass and n the mode's occupation. The dynamical matrix is taken at Q with the atoms' positions in its phases, so e already holds the phase factor through which the atoms interfere. S(Q, E) is the sum of the strengths in an energy bin, averaged over the directions of Q, and divided by N and by the bin's width. Modes under 0.1 THz are left out.

Polymorph F3's values are those of ordering F3-1 (P-1, 52 atoms) alone. It stands for 100% of the weight at 300 K, which is its own and that of any other orderings that weren't calculated and are assigned to it. It is periodic, so disorder among the sites isn't included.

## Polymorph F3

The phonons are the learned potential's, from a supercell of 1872 atoms. In each of 40 shells of Q, 0.25 1/Å thick, 100 vectors were drawn at random. The table gives S(Q, E) in thousandths of fm² per meV and atom, averaged over ranges of Q in 1/Å. Empty rows are skipped. Below the optical modes the scattering comes from few of the vectors, and is the least sure. Warming fills the low modes, but its thermal factor also weakens every one-phonon line, so the warm spectrum can lie under the cold one at high energies.

| Energy (meV) | 20 K, Q 0 to 2 | 20 K, Q 2 to 4 | 20 K, Q 4 to 6 | 20 K, Q 6 to 8 | 20 K, Q 8 to 10 | 300 K, Q 2 to 10 |
| --- | --- | --- | --- | --- | --- | --- |
| 0.0 to 1.7 | 1.4 | 19.3 | 33.6 | 85.6 | 96.7 | 346.8 |
| 1.7 to 3.5 | 3.2 | 57.0 | 117.5 | 219.7 | 369.7 | 761.5 |
| 3.5 to 5.2 | 7.0 | 82.9 | 173.9 | 342.8 | 537.5 | 818.8 |
| 5.2 to 7.0 | 8.2 | 95.8 | 213.2 | 396.9 | 622.4 | 727.0 |
| 7.0 to 8.7 | 8.2 | 80.4 | 196.0 | 357.6 | 561.9 | 521.2 |
| 8.7 to 10.5 | 6.0 | 49.9 | 123.9 | 235.8 | 351.8 | 280.3 |
| 10.5 to 12.2 | 3.7 | 25.9 | 68.2 | 128.1 | 194.1 | 133.6 |
| 12.2 to 14.0 | 1.2 | 9.6 | 23.4 | 44.3 | 66.4 | 42.2 |
| 14.0 to 15.7 | 1.4 | 10.9 | 25.9 | 49.3 | 73.9 | 42.0 |
| 15.7 to 17.5 | 1.2 | 10.0 | 22.8 | 42.4 | 72.8 | 39.7 |
| 17.5 to 19.2 | 1.3 | 9.7 | 22.7 | 42.5 | 64.9 | 36.1 |
| 19.2 to 21.0 | 1.1 | 9.4 | 22.0 | 39.7 | 65.5 | 35.0 |
| 21.0 to 22.7 | 0.2 | 1.8 | 4.3 | 8.4 | 12.1 | 6.9 |
| 22.7 to 24.5 | 0.8 | 3.8 | 9.3 | 16.6 | 27.1 | 13.1 |
| 26.2 to 28.0 | 1.2 | 11.8 | 29.0 | 54.4 | 76.6 | 34.5 |
| 28.0 to 29.7 | 1.5 | 12.9 | 33.7 | 57.2 | 87.9 | 39.6 |
| 29.7 to 31.4 | 1.9 | 15.4 | 38.6 | 72.9 | 101.9 | 46.6 |
| 31.4 to 33.2 | 1.5 | 10.9 | 27.6 | 47.1 | 72.4 | 30.5 |
| 33.2 to 34.9 | 1.7 | 11.0 | 28.5 | 53.3 | 76.2 | 31.3 |
| 34.9 to 36.7 | 1.1 | 8.3 | 20.8 | 35.8 | 51.2 | 21.5 |
| 36.7 to 38.4 | 1.6 | 10.1 | 27.1 | 47.2 | 66.4 | 26.9 |
| 38.4 to 40.2 | 1.5 | 11.0 | 27.7 | 47.4 | 73.6 | 28.2 |
| 40.2 to 41.9 | 1.4 | 9.8 | 26.7 | 47.6 | 68.0 | 26.8 |
| 41.9 to 43.7 | 1.5 | 11.0 | 29.6 | 48.4 | 75.4 | 28.5 |
| 43.7 to 45.4 | 1.3 | 8.7 | 23.3 | 38.3 | 56.6 | 22.4 |
| 45.4 to 47.2 | 0.9 | 6.0 | 15.4 | 29.2 | 39.0 | 15.6 |
| 47.2 to 48.9 | 1.3 | 7.5 | 21.1 | 38.3 | 51.7 | 20.4 |
| 48.9 to 50.7 | 1.3 | 8.9 | 23.4 | 43.1 | 60.2 | 23.8 |
| 50.7 to 52.4 | 1.3 | 8.2 | 23.6 | 38.4 | 55.9 | 22.1 |
| 52.4 to 54.2 | 0.8 | 5.1 | 13.4 | 24.2 | 35.4 | 13.4 |
| 54.2 to 55.9 | 0.9 | 5.0 | 14.8 | 23.5 | 34.0 | 13.2 |
| 55.9 to 57.7 | 0.9 | 4.8 | 12.6 | 21.7 | 35.6 | 12.5 |
| 57.7 to 59.4 | 1.3 | 6.5 | 17.9 | 32.1 | 45.1 | 17.3 |
| 59.4 to 61.1 | 1.0 | 4.8 | 12.7 | 21.5 | 29.8 | 11.8 |
| 61.1 to 62.9 | 1.4 | 6.9 | 18.7 | 34.1 | 46.8 | 17.7 |
| 62.9 to 64.6 | 1.1 | 4.0 | 10.5 | 19.4 | 25.3 | 9.8 |
| 64.6 to 66.4 | 1.2 | 4.5 | 12.4 | 21.8 | 30.1 | 11.3 |
| 66.4 to 68.1 | 0.3 | 1.3 | 2.9 | 5.5 | 7.2 | 2.8 |

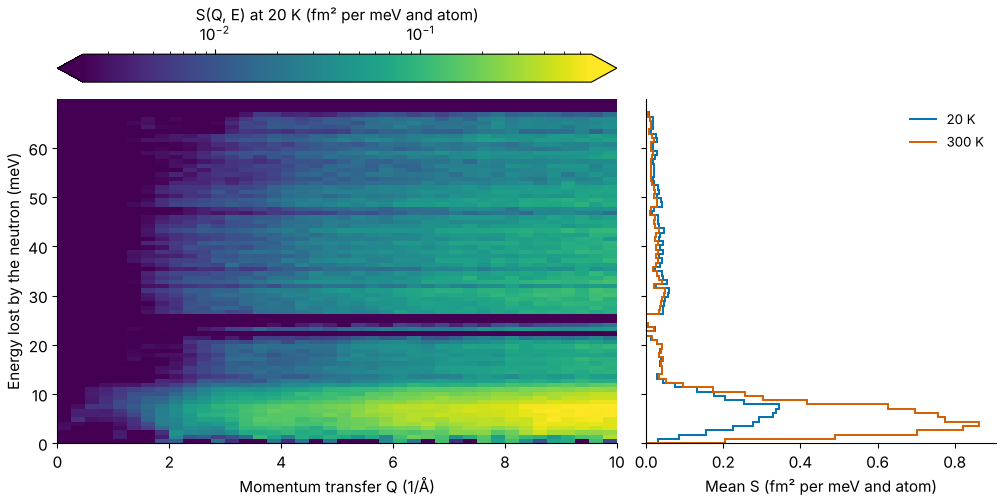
The coherent one-phonon scattering by a powder of F3 at 20 K (left, on a logarithmic scale), and its mean over Q from 2 to 10 1/Å at two temperatures (right). The speckle comes from sampling 100 vectors in each shell of Q.

These are the peaks of the mean spectrum at 20 K. A peak is a bin, 0.87 meV wide, that stands over three combined standard errors above the dip between it and any higher one. The search starts after the first bin that lies wholly above 0.1 THz, and at most the ten highest are listed.

| Energy (meV) | THz | S (fm² per meV and atom) | Standard error of S over ten batches of directions |
| --- | --- | --- | --- |
| 7.4 | 1.80 | 0.3436 | ±0.0033 |
| 14.4 | 3.49 | 0.0400 | ±0.0008 |
| 19.7 | 4.75 | 0.0413 | ±0.0011 |
| 31.0 | 7.50 | 0.0580 | ±0.0011 |
| 32.8 | 7.92 | 0.0530 | ±0.0013 |
| 37.1 | 8.98 | 0.0411 | ±0.0009 |
| 38.9 | 9.40 | 0.0429 | ±0.0017 |
| 40.6 | 9.82 | 0.0425 | ±0.0008 |
| 43.2 | 10.46 | 0.0464 | ±0.0009 |
| 48.5 | 11.72 | 0.0400 | ±0.0005 |

## Limits

As a test, six supercells were drawn from the harmonic phonons' own distribution of displacements, with zero-point motion. This is the rms force that the harmonic constants miss in them, as a share of the whole, at the first of 100, 300 and 600 K where it passes 40%. The test's supercell is smaller than the phonons', and has harmonic constants of its own. A large share need not shift an element's mean frequency much.

| T (K) | All atoms of F3 | O | Ca | Br | Ba | Pb |
| --- | --- | --- | --- | --- | --- | --- |
| 600 | 37% | 37% | 41% | 42% | 37% | 37% |

The bars cover the sampling alone. Incoherent scattering, absorption, scattering by several phonons and the modes' widths are left out, as is which Q and E an instrument can reach. For Br in F3 42% of the rms force isn't harmonic at 600 K, so that element's motion is rough from there. No separate long-range electric term is added to the phonons, so the splitting of longitudinal from transverse optical modes is missing at Γ and rough near it.
